# Adsorption of small molecules: K8MnZn2Co2Cu2PtF24, polymorph S1179

The nominal charges in K8MnZn2Co2Cu2PtF24 are K +1, Mn +2, Zn +2, Co +2, Cu +2, Pt +2 and F -1.

## Set-up

The slabs are cut from polymorph S1179, in its state S1200, as DFT relaxed it. Its indices are those of the surface energies.

The adsorption energy is E = E_both − E_slab − E_molecule, which is negative where the molecule binds. It bears on how the crystal takes to air, and on its use as a sensor or a catalyst.

The face is (001), on its best cut. It is the upper side of the (001) slab, whose other side differs and isn't searched. It is in a slab of 80 atoms whose surface cell is 8.11 by 9.12 Å at 116.4°, with one molecule in it. The sites are searched in PET-MAD, an open machine-learned potential trained on r²SCAN, with the D3 dispersion correction added. In each try the molecule is turned at random, lowered at a random place until it touches, and relaxed together with 6 of the slab's atoms. Those over 4 Å under the top are held. So are the magnetic atoms and their nearest neighbours, out to 1.15 times each one's shortest distance, where PET-OMat had relaxed them, since PET-MAD has no spin. Any binding to them is therefore unsure, in either direction. Water is also started split, as OH and H. A molecule counts as split if its own bonds have changed. After each try the molecule is taken away and the face relaxed again. If that lies over 0.05 eV under the clean face, the molecule has also set off a change of the face, and E_slab is the changed face's energy. A try doesn't count if it gains over 6 eV, if it only swaps an H with the slab, or if the molecule or a piece of it ends over 4.5 Å from the slab.

## The search

PET-MAD returned −403.5018 eV for the clean slab, and the following for the molecules alone.

| Molecule | Energy (eV) | Bonds (Å) |
| --- | --- | --- |
| H₂O | −15.3019 | O–H 0.96, O–H 0.96 |
| CO₂ | −24.7570 | C–O 1.16, C–O 1.16 |
| CO | −16.0395 | O–C 1.13 |
| NH₃ | −20.7768 | N–H 1.01, N–H 1.01, N–H 1.01 |

### H₂O

The contacts are the shortest distance from each of the molecule's elements to the slab, and name the molecule's atom first. The height is its mean above the face's outermost atom.

| Started | Ended | Energy (eV) | E_slab (eV) | Adsorption energy (eV) | Its bonds (Å) | Closest contacts (Å) | Height (Å) | Face's largest move (Å) | Counts |
| --- | --- | --- | --- | --- | --- | --- | --- | --- | --- |
| whole | whole | −419.6578 | −403.5018 | −0.854 | O–H 0.97, O–H 0.97 | H–F 2.07, O–Zn 2.10 | 1.76 | 0.11 | yes |
| whole | whole | −419.6577 | −403.5018 | −0.854 | O–H 0.97, O–H 0.97 | H–F 2.08, O–Zn 2.10 | 1.78 | 0.11 | yes |
| whole | whole | −419.6575 | −403.5018 | −0.854 | O–H 0.97, O–H 0.97 | H–F 2.07, O–Zn 2.10 | 1.76 | 0.11 | yes |
| whole | whole | −419.6574 | −403.5018 | −0.854 | O–H 0.97, O–H 0.97 | O–Zn 2.10, H–F 2.10 | 1.77 | 0.11 | yes |
| whole | whole | −419.6552 | −403.5018 | −0.851 | O–H 0.97, O–H 0.97 | H–F 2.07, O–Zn 2.10 | 1.76 | 0.11 | yes |
| split | whole | −419.6550 | −403.5018 | −0.851 | O–H 0.97, O–H 0.97 | H–F 2.06, O–Zn 2.10 | 1.77 | 0.11 | yes |
| whole | whole | −419.6276 | −403.5018 | −0.824 | O–H 0.96, O–H 0.97 | H–F 2.04, O–Zn 2.10 | 1.71 | 0.11 | yes |
| split | whole | −419.6250 | −403.5018 | −0.821 | O–H 0.97, O–H 0.97 | H–F 2.06, O–Zn 2.10 | 1.70 | 0.10 | yes |
| split | whole | −419.6160 | −403.5018 | −0.812 | O–H 0.96, O–H 0.96 | O–Zn 2.10, H–F 2.46 | 1.85 | 0.09 | yes |
| whole | whole | −419.4834 | −403.5018 | −0.680 | O–H 0.96, O–H 0.97 | H–F 1.96, O–Cu 2.11 | 1.79 | 0.04 | yes |
| whole | whole | −419.4829 | −403.5018 | −0.679 | O–H 0.96, O–H 0.97 | H–F 1.97, O–Cu 2.11 | 1.80 | 0.04 | yes |
| split | whole | −419.4821 | −403.5018 | −0.678 | O–H 0.96, O–H 0.97 | H–F 1.99, O–Cu 2.11 | 1.80 | 0.03 | yes |
| split | whole | −419.4808 | −403.5018 | −0.677 | O–H 0.96, O–H 0.97 | H–F 2.01, O–Cu 2.11 | 1.80 | 0.04 | yes |
| split | whole | −419.4319 | −403.5018 | −0.628 | O–H 0.96, O–H 0.97 | H–F 2.10, O–Cu 2.11 | 1.81 | 0.04 | yes |
| split | whole | −419.4313 | −403.5018 | −0.627 | O–H 0.96, O–H 0.97 | H–F 2.08, O–Cu 2.12 | 1.80 | 0.04 | yes |
| whole | whole | −419.4246 | −403.5018 | −0.621 | O–H 0.96, O–H 0.96 | O–Cu 2.12, H–Cu 2.45 | 1.93 | 0.04 | yes |
| whole | whole | −419.3073 | −403.5018 | −0.504 | O–H 0.96, O–H 0.96 | O–Cu 2.23, H–F 2.25 | 1.97 | 0.02 | yes |
| whole | whole | −419.2875 | −403.5018 | −0.484 | O–H 0.96, O–H 0.96 | H–F 2.13, O–Cu 2.24 | 1.97 | 0.01 | yes |
| whole | whole | −419.2713 | −403.5018 | −0.468 | O–H 0.96, O–H 0.96 | H–F 2.15, O–Cu 2.24 | 2.03 | 0.03 | yes |
| whole | whole | −419.2642 | −403.5018 | −0.460 | O–H 0.96, O–H 0.96 | O–Cu 2.22, H–Cu 2.56 | 2.10 | 0.03 | yes |
| whole | whole | −418.9514 | −403.5018 | −0.148 | O–H 0.96, O–H 0.97 | H–Pt 2.54, O–Pt 3.29 | 2.71 | 0.01 | yes |
| split | split | −417.2130 | −403.5018 | 1.591 | O–H 0.96 | H–Pt 1.51, O–Cu 1.85 | 1.70 | 0.08 | yes |
| split | split | −416.6351 | −403.5018 | 2.169 | O–H 0.97 | H–Cu 1.45, O–Pt 1.93 | 1.77 | 0.13 | yes |
| split | split | −416.3892 | −403.5018 | 2.415 | O–H 0.96 | H–F 0.97, O–Zn 1.83 | 1.18 | 0.81 | yes |
| split | split | −416.3153 | −403.5018 | 2.489 | O–H 0.97 | H–F 0.99, O–Pt 1.96 | 1.44 | 0.39 | yes |
| split | split | −416.2269 | −403.5018 | 2.577 | O–H 0.97 | H–F 0.96, O–Pt 1.95 | 1.38 | 0.42 | yes |
| split | split | −416.0069 | −403.5018 | 2.797 | O–H 0.96 | H–F 0.96, O–Cu 1.86 | 1.22 | 0.35 | yes |
| split | split | −415.1081 | −403.5018 | 3.696 | O–H 0.98 | H–Cu 1.64, O–F 3.05 | 1.69 | 0.11 | yes, though still falling |

### CO₂

| Started | Ended | Energy (eV) | E_slab (eV) | Adsorption energy (eV) | Its bonds (Å) | Closest contacts (Å) | Height (Å) | Face's largest move (Å) | Counts |
| --- | --- | --- | --- | --- | --- | --- | --- | --- | --- |
| whole | whole | −428.8604 | −403.5018 | −0.602 | C–O 1.15, C–O 1.17 | O–Zn 2.31, C–F 2.53 | 2.24 | 0.07 | yes |
| whole | whole | −428.8453 | −403.5018 | −0.586 | C–O 1.15, C–O 1.17 | O–Zn 2.31, C–F 2.55 | 2.23 | 0.07 | yes |
| whole | whole | −428.8438 | −403.5018 | −0.585 | C–O 1.15, C–O 1.17 | O–Zn 2.33, C–F 2.55 | 2.22 | 0.06 | yes |
| whole | whole | −428.7989 | −403.5018 | −0.540 | C–O 1.16, C–O 1.17 | O–Cu 2.34, C–F 2.79 | 2.26 | 0.02 | yes |
| whole | whole | −428.7941 | −403.5018 | −0.535 | C–O 1.16, C–O 1.16 | O–Cu 2.39, C–F 2.60 | 2.28 | 0.03 | yes |
| whole | whole | −428.7831 | −403.5018 | −0.524 | C–O 1.16, C–O 1.16 | O–Cu 2.45, C–F 2.56 | 2.27 | 0.02 | yes |
| whole | whole | −428.7418 | −403.5018 | −0.483 | C–O 1.16, C–O 1.16 | O–Cu 2.53, C–F 2.76 | 2.33 | 0.02 | yes |
| whole | whole | −428.7103 | −403.5018 | −0.451 | C–O 1.16, C–O 1.16 | O–Cu 2.53, C–F 2.84 | 2.31 | 0.02 | yes |
| whole | whole | −428.6917 | −403.5018 | −0.433 | C–O 1.16, C–O 1.17 | O–Cu 2.47, C–F 2.83 | 2.49 | 0.02 | yes |
| whole | whole | −428.6172 | −403.5018 | −0.358 | C–O 1.16, C–O 1.16 | C–F 2.79, O–F 2.97 | 2.56 | 0.02 | yes |
| whole | whole | −428.5972 | −403.5018 | −0.338 | C–O 1.16, C–O 1.16 | O–F 2.93, C–F 3.26 | 2.58 | 0.02 | yes |
| whole | whole | −428.5467 | −403.5018 | −0.288 | C–O 1.16, C–O 1.16 | O–F 3.02, C–F 3.14 | 2.91 | 0.01 | yes |
| whole | whole | −428.5302 | −403.5018 | −0.271 | C–O 1.16, C–O 1.16 | C–Cu 3.05, O–F 3.07 | 2.80 | 0.02 | yes |
| whole | whole | −428.4918 | −403.5018 | −0.233 | C–O 1.16, C–O 1.16 | O–F 3.05, C–F 3.36 | 2.88 | 0.02 | yes |

### CO

| Started | Ended | Energy (eV) | E_slab (eV) | Adsorption energy (eV) | Its bonds (Å) | Closest contacts (Å) | Height (Å) | Face's largest move (Å) | Counts |
| --- | --- | --- | --- | --- | --- | --- | --- | --- | --- |
| whole | whole | −420.2395 | −403.5018 | −0.698 | O–C 1.13 | C–Cu 1.94, O–Cu 3.01 | 2.12 | 0.02 | yes |
| whole | whole | −420.2379 | −403.5018 | −0.697 | O–C 1.13 | C–Cu 1.93, O–Cu 3.02 | 2.14 | 0.02 | yes |
| whole | whole | −420.2159 | −403.5018 | −0.675 | O–C 1.13 | C–Cu 1.93, O–Cu 3.01 | 2.16 | 0.02 | yes |
| whole | whole | −420.2102 | −403.5018 | −0.669 | O–C 1.13 | C–Cu 1.94, O–Cu 3.00 | 2.14 | 0.02 | yes |
| whole | whole | −420.2033 | −403.5018 | −0.662 | O–C 1.13 | C–Cu 1.94, O–Cu 3.00 | 2.15 | 0.02 | yes |
| whole | whole | −420.0260 | −403.5018 | −0.485 | O–C 1.13 | C–Cu 2.10, O–Cu 3.07 | 2.25 | 0.02 | yes |
| whole | whole | −420.0032 | −403.5018 | −0.462 | O–C 1.12 | C–Zn 2.22, O–F 3.18 | 2.31 | 0.08 | yes |
| whole | whole | −419.9910 | −403.5018 | −0.450 | O–C 1.13 | C–Cu 2.10, O–Cu 3.06 | 2.23 | 0.02 | yes |
| whole | whole | −419.9791 | −403.5018 | −0.438 | O–C 1.13 | C–Cu 2.10, O–Cu 3.08 | 2.28 | 0.02 | yes |
| whole | whole | −419.8508 | −403.5018 | −0.310 | O–C 1.14 | C–Pt 2.26, O–Pt 2.98 | 2.50 | 0.04 | yes |
| whole | whole | −419.8499 | −403.5018 | −0.309 | O–C 1.14 | C–Pt 2.25, O–Pt 2.98 | 2.50 | 0.04 | yes |
| whole | whole | −419.8487 | −403.5018 | −0.307 | O–C 1.14 | C–Pt 2.25, O–Pt 2.97 | 2.46 | 0.04 | yes |
| whole | whole | −419.7769 | −403.5018 | −0.236 | O–C 1.13 | O–Cu 2.70, C–F 2.80 | 2.45 | 0.01 | yes |
| whole | whole | −419.7691 | −403.5018 | −0.228 | O–C 1.13 | C–F 2.74, O–F 2.89 | 2.45 | 0.02 | yes |

### NH₃

| Started | Ended | Energy (eV) | E_slab (eV) | Adsorption energy (eV) | Its bonds (Å) | Closest contacts (Å) | Height (Å) | Face's largest move (Å) | Counts |
| --- | --- | --- | --- | --- | --- | --- | --- | --- | --- |
| whole | whole | −425.4549 | −403.5018 | −1.176 | N–H 1.01, N–H 1.01, N–H 1.01 | N–Zn 2.08, H–Zn 2.59 | 2.10 | 0.13 | yes |
| whole | whole | −425.4535 | −403.5018 | −1.175 | N–H 1.01, N–H 1.01, N–H 1.01 | N–Zn 2.07, H–Zn 2.58 | 2.11 | 0.13 | yes |
| whole | whole | −425.4494 | −403.5018 | −1.171 | N–H 1.01, N–H 1.01, N–H 1.01 | N–Zn 2.07, H–Zn 2.58 | 2.10 | 0.13 | yes |
| whole | whole | −425.4492 | −403.5018 | −1.171 | N–H 1.01, N–H 1.01, N–H 1.01 | N–Zn 2.08, H–Zn 2.55 | 2.10 | 0.14 | yes |
| whole | whole | −425.4452 | −403.5018 | −1.167 | N–H 1.01, N–H 1.01, N–H 1.01 | N–Zn 2.08, H–F 2.52 | 2.11 | 0.14 | yes |
| whole | whole | −425.3370 | −403.5018 | −1.058 | N–H 1.01, N–H 1.01, N–H 1.01 | N–Cu 1.99, H–Cu 2.50 | 2.00 | 0.04 | yes |
| whole | whole | −425.3303 | −403.5018 | −1.052 | N–H 1.01, N–H 1.01, N–H 1.01 | N–Cu 2.00, H–F 2.45 | 2.00 | 0.04 | yes |
| whole | whole | −425.3296 | −403.5018 | −1.051 | N–H 1.01, N–H 1.01, N–H 1.01 | N–Cu 2.00, H–F 2.47 | 2.00 | 0.04 | yes |
| whole | whole | −425.3234 | −403.5018 | −1.045 | N–H 1.01, N–H 1.01, N–H 1.01 | N–Cu 2.00, H–Cu 2.49 | 2.00 | 0.04 | yes |
| whole | whole | −425.0592 | −403.5018 | −0.781 | N–H 1.01, N–H 1.01, N–H 1.01 | N–Cu 2.10, H–Cu 2.59 | 2.17 | 0.03 | yes |
| whole | whole | −425.0578 | −403.5018 | −0.779 | N–H 1.01, N–H 1.01, N–H 1.01 | N–Cu 2.10, H–F 2.57 | 2.17 | 0.03 | yes |
| whole | whole | −424.5095 | −403.5018 | −0.231 | N–H 1.01, N–H 1.01, N–H 1.01 | H–F 2.36, N–F 3.16 | 2.69 | 0.02 | yes |
| whole | whole | −424.4275 | −403.5018 | −0.149 | N–H 1.01, N–H 1.01, N–H 1.01 | H–F 2.33, N–F 3.22 | 2.94 | 0.01 | yes |
| whole | whole | −424.3927 | −403.5018 | −0.114 | N–H 1.01, N–H 1.01, N–H 1.01 | H–Pt 2.76, N–Pt 3.48 | 2.95 | 0.02 | yes |

For the most strongly bound try, NH₃, E = −425.4549 − (−403.5018) − (−20.7768) = −1.176 eV. The whole search took 15 minutes on a machine with 60 CPU cores.

## Result

| Molecule | PET-MAD (eV) | Closest contacts (Å) |
| --- | --- | --- |
| NH₃ | −1.18 | N–Zn 2.08, H–Zn 2.59 |
| H₂O | −0.85 | H–F 2.07, O–Zn 2.10 |
| CO | −0.70 | C–Cu 1.94, O–Cu 3.01 |
| CO₂ | −0.60 | O–Zn 2.31, C–F 2.53 |
| H₂O, split | 1.59 | H–Pt 1.51, O–Cu 1.85 |

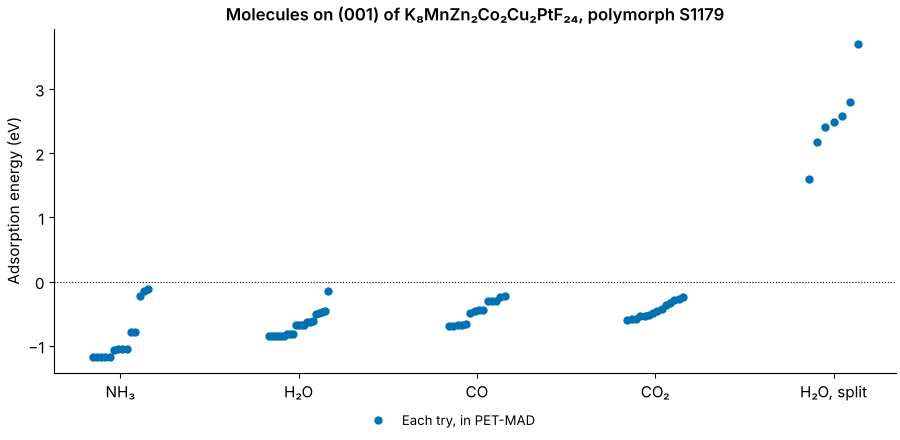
The adsorption energy at the end of each try that counts. Below zero the molecule is bound.

## Limits

These are static energies at 0 K for one molecule in each cell, with no zero-point energy or entropy. No barrier to splitting was calculated, and a search from random starts can miss the lowest site. Molecules with a spin, such as O₂, were left out, as PET-MAD has none. CO₂ was only started straight, and its lowest try stayed nearly so. Bent and bonded to the face, it might bind far more strongly. Spin–orbit coupling is left out, though it is strong in Pt. No try has a value in DFT, so these have no error bar.

## Warnings and later runs

These are from the report's output for this calculation, and apply here too.

PET-MAD usually overbinds CO₂. On other faces, DFT bound it more weakly in 95% of 257 checks, by a median of 0.15 eV, or 28%.
